# The orderings of Na4MnSiPt2Pb4CSeF36 on framework F2

The nominal charges in Na4MnSiPt2Pb4CSeF36 are Na +1, Mn +4, Si +4, Pt +4, Pb +2, C +4, Se +4 and F -1. This lists ways in which its elements can be arranged on one framework, each relaxed, atoms and cell together. These energies come from a learned interatomic potential, not from DFT, and are for static structures at zero pressure.

Framework F2 was taken from state S27. In its cell of 50 atoms, C, Si, Mn, Se and Pt share sites and Na and Pb share sites, which gives 25200 arrangements. With the shared sites taken as alike it has space group P1, and 1 symmetry operations map the cell on itself. 876 distinct ones were relaxed. A lattice cluster expansion proposed most of them, by importance sampling, but every energy is the potential's own. In 310 the atoms left the framework as they relaxed.

The mean cell, in Å and degrees: a 8.292, b 9.469, c 9.359, α 89.0, β 90.0, γ 84.6
Its other atoms, in fractional coordinates:
F 0.889 0.400 0.660
F 0.784 0.532 0.360
F 0.652 0.326 0.151
F 0.145 0.139 0.317
F 0.626 0.949 0.589
F 0.560 0.533 0.636
F 0.844 0.908 0.769
F 0.849 0.102 0.586
F 0.886 0.620 0.759
F 0.769 0.470 0.907
F 0.096 0.510 0.247
F 0.033 0.644 0.466
F 0.277 0.978 0.102
F 0.366 0.956 0.360
F 0.330 0.737 0.636
F 0.248 0.454 0.676
F 0.848 0.020 0.087
F 0.794 0.170 0.302
F 0.531 0.011 0.851
F 0.565 0.193 0.659
F 0.307 0.234 0.119
F 0.413 0.213 0.361
F 0.498 0.697 0.186
F 0.405 0.493 0.386
F 0.869 0.681 0.088
F 0.810 0.790 0.333
F 0.036 0.409 0.874
F 0.206 0.173 0.611
F 0.515 0.704 0.849
F 0.434 0.453 0.888
F 0.758 0.173 0.873
F 0.098 0.766 0.243
F 0.937 0.262 0.093
F 0.227 0.664 0.899
F 0.172 0.981 0.813
F 0.547 0.055 0.163
The shared sites:
1 0.880 0.474 0.803
2 0.079 0.867 0.985
3 0.643 0.346 0.453
4 0.179 0.373 0.470
5 0.625 0.827 0.038
6 0.692 0.051 0.708
7 0.333 0.100 0.245
8 0.767 0.188 0.127
9 0.952 0.656 0.293
10 0.382 0.598 0.769
11 0.111 0.968 0.566
12 0.530 0.723 0.423
13 0.292 0.184 0.836
14 0.373 0.502 0.144

Each line gives the elements on the shared sites in that order, the space group before relaxing if it isn't P1, the number of arrangements that symmetry makes the same as this one, the relaxed volume in Å³/atom, and the energy in meV per atom above the lowest state of Na4MnSiPt2Pb4CSeF36 that the search found. These are the 100 lowest of the 876, in no order.

C Na Na Na Pb Pt Si Se Mn Pt Pb Na Pb Pb, ×1, 14.11, +10.1
C Pb Na Na Na Pt Mn Se Si Pt Pb Pb Pb Na, ×1, 13.83, +10.0
Se Na Na Pb Na Pt Pt C Mn Si Pb Pb Pb Na, ×1, 13.88, +10.0
C Na Na Na Pb Pt Mn Se Si Pt Pb Na Pb Pb, ×1, 14.11, +10.5
C Na Na Pb Na Pt Si Se Pt Mn Pb Pb Pb Na, ×1, 13.91, +9.0
Se Na Na Na Pb Si Mn C Pt Pt Pb Pb Pb Na, ×1, 13.90, +8.5
C Na Pb Na Na Pt Mn Se Si Pt Pb Pb Pb Na, ×1, 13.85, +8.7
Se Na Na Pb Pb Mn Pt C Pt Si Pb Pb Na Na, ×1, 14.12, +10.5
C Na Pb Na Na Pt Si Se Mn Pt Pb Pb Pb Na, ×1, 13.83, +9.4
Se Na Na Pb Na Mn Pt C Si Pt Pb Pb Pb Na, ×1, 13.93, +9.9
C Na Pb Na Na Mn Pt Se Pt Si Pb Pb Pb Na, ×1, 13.90, +9.6
Se Na Na Pb Na Pt Mn C Pt Si Pb Pb Pb Na, ×1, 13.83, +9.2
Se Na Na Pb Na Mn Si C Pt Pt Pb Pb Pb Na, ×1, 13.88, +9.1
C Na Na Pb Na Pt Pt Se Si Mn Pb Pb Pb Na, ×1, 13.96, +10.2
C Na Na Pb Na Mn Si Se Pt Pt Pb Pb Na Pb, ×1, 14.23, +10.3
Se Na Na Pb Pb Si Pt C Pt Mn Pb Pb Na Na, ×1, 14.09, +8.7
C Na Na Pb Na Pt Mn Se Pt Si Pb Pb Na Pb, ×1, 14.07, +9.3
C Na Na Na Pb Mn Pt Se Si Pt Pb Pb Pb Na, ×1, 14.07, +8.3
Se Na Na Na Pb Pt Si C Pt Mn Pb Pb Pb Na, ×1, 13.87, +8.4
C Na Na Pb Na Si Mn Se Pt Pt Pb Pb Pb Na, ×1, 13.93, +7.0
C Na Pb Na Na Mn Si Se Pt Pt Pb Na Pb Pb, ×1, 13.91, +8.7
C Na Na Pb Na Mn Pt Se Si Pt Pb Pb Na Pb, ×1, 14.28, +10.6
C Na Na Na Pb Pt Mn Se Pt Si Pb Pb Pb Na, ×1, 13.92, +8.4
C Na Na Na Pb Si Mn Se Pt Pt Pb Pb Na Pb, ×1, 14.27, +9.9
C Na Pb Na Na Si Pt Se Pt Mn Pb Pb Pb Na, ×1, 13.92, +9.5
C Na Na Na Pb Mn Si Se Pt Pt Pb Pb Pb Na, ×1, 14.04, +7.1
C Na Na Pb Na Si Pt Se Mn Pt Pb Pb Pb Na, ×1, 13.96, +7.9
Se Na Na Na Pb Si Pt C Pt Mn Pb Pb Pb Na, ×1, 13.93, +6.9
C Na Na Na Na Mn Si Se Pt Pt Pb Pb Pb Pb, ×1, 13.90, +3.3
Se Na Na Pb Pb Pt Si C Pt Mn Pb Pb Na Na, ×1, 14.04, +10.4
C Na Na Pb Na Mn Pt Se Pt Si Pb Pb Pb Na, ×1, 13.95, +9.1
C Na Na Na Na Pt Mn Se Pt Si Pb Pb Pb Pb, ×1, 13.88, +6.9
C Na Pb Na Pb Mn Si Se Pt Pt Pb Na Pb Na, ×1, 14.20, +10.4
C Na Na Pb Na Pt Si Se Mn Pt Pb Pb Pb Na, ×1, 13.90, +7.9
C Na Na Na Na Mn Pt Se Si Pt Pb Pb Pb Pb, ×1, 13.94, +4.7
C Na Pb Na Na Pt Si Se Pt Mn Pb Pb Pb Na, ×1, 13.86, +10.2
C Na Na Pb Na Pt Mn Se Si Pt Pb Pb Pb Na, ×1, 13.91, +7.3
C Na Na Na Na Pt Pt Se Mn Si Pb Pb Pb Pb, ×1, 13.88, +8.7
C Na Pb Na Na Si Pt Se Mn Pt Pb Pb Pb Na, ×1, 13.91, +9.0
C Na Na Pb Na Si Pt Se Pt Mn Pb Pb Pb Na, ×1, 13.96, +8.8
Se Na Na Na Pb Mn Pt C Pt Si Pb Pb Pb Na, ×1, 13.94, +7.5
Se Na Na Pb Pb Si Mn C Pt Pt Pb Pb Na Na, ×1, 14.08, +9.5
C Pb Na Na Na Mn Si Se Pt Pt Pb Pb Na Pb, ×1, 14.10, +10.4
C Na Pb Na Na Si Mn Se Pt Pt Pb Pb Pb Na, ×1, 13.90, +7.3
C Pb Na Na Na Si Mn Se Pt Pt Pb Pb Pb Na, ×1, 13.93, +10.5
C Pb Na Na Na Pt Mn Se Pt Si Pb Pb Na Pb, ×1, 14.11, +9.9
C Na Na Pb Na Pt Si Se Mn Pt Pb Pb Na Pb, ×1, 14.10, +8.5
C Na Na Na Pb Mn Pt Se Pt Si Pb Pb Pb Na, ×1, 13.86, +7.5
C Na Na Na Na Si Pt Se Mn Pt Pb Pb Pb Pb, ×1, 13.88, +3.7
Se Na Na Pb Na Si Pt C Pt Mn Pb Pb Pb Na, ×1, 13.93, +9.2
C Pb Na Na Na Pt Si Se Pt Mn Pb Pb Na Pb, ×1, 14.10, +10.6
C Na Pb Na Na Pt Mn Se Si Pt Pb Na Pb Pb, ×1, 13.96, +9.9
C Na Pb Na Na Pt Si Se Mn Pt Pb Na Pb Pb, ×1, 13.91, +9.7
C Na Na Na Na Si Mn Se Pt Pt Pb Pb Pb Pb, ×1, 13.88, +2.6
C Na Na Na Pb Pt Si Se Mn Pt Pb Pb Pb Na, ×1, 14.05, +8.6
C Na Pb Na Na Si Pt Se Pt Mn Pb Na Pb Pb, ×1, 13.88, +9.8
Se Na Na Pb Na Mn Pt C Pt Si Pb Pb Pb Na, ×1, 13.91, +9.3
C Na Na Na Pb Mn Si Se Pt Pt Pb Na Pb Pb, ×1, 14.15, +10.4
C Na Pb Na Na Pt Mn Se Pt Si Pb Pb Pb Na, ×1, 13.86, +10.1
C Na Na Na Na Pt Pt Se Si Mn Pb Pb Pb Pb, ×1, 13.92, +8.2
C Na Pb Na Na Mn Si Se Pt Pt Pb Pb Pb Na, ×1, 13.87, +7.3
C Pb Na Na Na Si Mn Se Pt Pt Pb Pb Na Pb, ×1, 14.06, +8.3
C Na Na Na Pb Si Pt Se Pt Mn Pb Pb Pb Na, ×1, 13.89, +7.6
Se Pb Na Na Na Pt Si C Pt Mn Pb Pb Pb Na, ×1, 13.79, +10.5
C Na Na Pb Na Si Mn Se Pt Pt Pb Na Pb Pb, ×1, 13.89, +10.4
Se Na Na Pb Pb Mn Si C Pt Pt Pb Pb Na Na, ×1, 14.07, +10.6
C Na Na Pb Na Si Pt Se Pt Mn Pb Pb Na Pb, ×1, 14.19, +9.8
Se Na Na Na Na Mn Pt C Si Pt Pb Pb Pb Pb, ×1, 14.15, +10.3
C Pb Na Na Na Si Pt Se Mn Pt Pb Pb Na Pb, ×1, 14.06, +10.1
Se Na Na Pb Na Pt Mn C Si Pt Pb Pb Pb Na, ×1, 13.84, +9.7
Se Na Na Pb Na Pt Si C Mn Pt Pb Pb Pb Na, ×1, 13.80, +9.7
C Na Pb Na Na Mn Pt Se Si Pt Pb Pb Pb Na, ×1, 13.88, +8.5
C Na Na Na Na Pt Si Se Pt Mn Pb Pb Pb Pb, ×1, 13.89, +5.8
Se Na Na Pb Na Si Mn C Pt Pt Pb Pb Pb Na, ×1, 13.91, +9.5
C Na Na Na Pb Pt Si Se Pt Mn Pb Pb Pb Na, ×1, 14.02, +8.6
Se Na Na Na Pb Mn Pt C Si Pt Pb Pb Pb Na, ×1, 13.96, +10.0
C Pb Na Na Na Mn Pt Se Pt Si Pb Pb Na Pb, ×1, 14.11, +9.8
C Na Na Pb Na Pt Si Se Mn Pt Pb Na Pb Pb, ×1, 14.14, +10.3
C Na Na Pb Na Pt Mn Se Si Pt Pb Na Pb Pb, ×1, 14.13, +10.5
Se Na Na Na Pb Pt Pt C Mn Si Pb Pb Pb Na, ×1, 13.90, +10.0
C Na Na Na Na Si Pt Se Pt Mn Pb Pb Pb Pb, ×1, 13.87, +3.7
Se Na Na Pb Na Si Pt C Mn Pt Pb Pb Pb Na, ×1, 13.97, +10.0
Se Na Na Na Pb Mn Si C Pt Pt Pb Pb Pb Na, ×1, 13.88, +8.0
C Na Na Na Pb Pt Pt Se Si Mn Pb Pb Pb Na, ×1, 14.08, +9.6
Se Na Na Na Pb Pt Mn C Pt Si Pb Pb Pb Na, ×1, 13.92, +9.5
C Na Na Na Na Pt Mn Se Si Pt Pb Pb Pb Pb, ×1, 13.89, +5.8
C Pb Na Na Na Si Pt Se Pt Mn Pb Pb Na Pb, ×1, 14.10, +8.9
C Na Na Pb Na Mn Pt Se Si Pt Pb Pb Pb Na, ×1, 13.96, +7.8
C Na Na Na Pb Si Mn Se Pt Pt Pb Pb Pb Na, ×1, 14.03, +7.5
Se Na Na Pb Na Pt Si C Pt Mn Pb Pb Pb Na, ×1, 13.81, +8.9
C Na Na Na Na Pt Si Se Mn Pt Pb Pb Pb Pb, ×1, 13.86, +5.3
C Na Pb Na Na Si Mn Se Pt Pt Pb Na Pb Pb, ×1, 13.87, +8.7
C Na Na Pb Na Si Pt Se Mn Pt Pb Pb Na Pb, ×1, 14.24, +9.2
Se Na Na Pb Na Pt Pt C Si Mn Pb Pb Pb Na, ×1, 13.87, +9.7
C Na Na Pb Na Mn Si Se Pt Pt Pb Pb Pb Na, ×1, 13.93, +7.3
C Na Na Na Pb Si Pt Se Mn Pt Pb Pb Pb Na, ×1, 14.09, +8.7
C Na Na Pb Na Pt Mn Se Pt Si Pb Pb Pb Na, ×1, 13.92, +9.1
C Na Pb Na Na Si Pt Se Mn Pt Pb Na Pb Pb, ×1, 13.89, +10.0
C Na Na Na Na Mn Pt Se Pt Si Pb Pb Pb Pb, ×1, 13.88, +5.3
C Na Na Pb Na Si Mn Se Pt Pt Pb Pb Na Pb, ×1, 14.23, +8.9

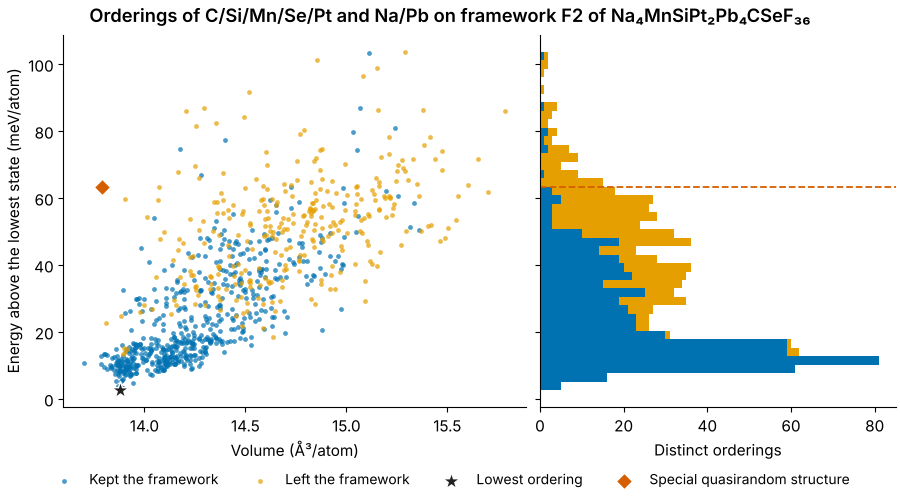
A sample of 876 orderings of C/Si/Mn/Se/Pt and Na/Pb in the 50-atom cell of framework F2, weighted towards low energies, lies from +2.6 to +103.8 meV/atom once relaxed. The special quasirandom structure lies at +63.2. In 310 the atoms left the framework.
